# Growing a film: the amorphous limit and substrates: K12Mg4Zn3Sn5F36, polymorph S57

The nominal charges in K12Mg4Zn3Sn5F36 are K +1, Mg +2, Zn +2, Sn +2 and F -1.

Five copies of S1, of 120 atoms each, were melted in the learned potential at 2000 K, which is superheated and no melting point, and held there for 8 ps. Each liquid was relaxed as it stood, and also cooled from 1500 to 400 K at 34.4 K/ps and then relaxed.

To melt it, the crystal was expanded and heated in steps. The slowest element's mean square displacement in each step, as the median of the five, and then in each held liquid over its second half:
```
1200 K  0.31 Å²
1600 K  1.15 Å²
2000 K  7.69 Å²
in the liquids: 6.4 8.3 16.1 14.2 8.8 Å²
```

Energies in meV/atom at 0 K. Strongest Bragg peak (S1 has 0.84; above 0.5 not counted as a glass). Share of the nominal anions bonded to another one.
```
melt  quench   E - E(S1)  V/V(S1)  Bragg peak  paired anions
   1  at once      +81.4     1.14        0.11           0.00
   2  at once      +87.8     1.13        0.11           0.00
   3  at once      +85.4     1.13        0.15           0.00
   4  at once      +76.1     1.11        0.13           0.00
   5  at once      +77.9     1.13        0.15           0.00
   1  cooled       +64.2     1.10        0.14           0.00
   2  cooled       +66.4     1.13        0.11           0.00
   3  cooled       +60.4     1.16        0.20           0.00
   4  cooled       +67.2     1.15        0.14           0.00
   5  cooled       +65.4     1.11        0.14           0.00
at once: 5 glasses, lowest +76.1, mean +81.7, standard deviation 4.9
cooled: 5 glasses, lowest +60.4, mean +64.7, standard deviation 2.7
```

The samples are small and were cooled in picoseconds, so a real amorphous film would lie lower, and the limit is an upper bound. The standard deviation is between melts, and leaves out the error of the potential. Only lattices were compared, with nothing calculated of the interface or of reactions at it. Matches in large cells often arise by chance.

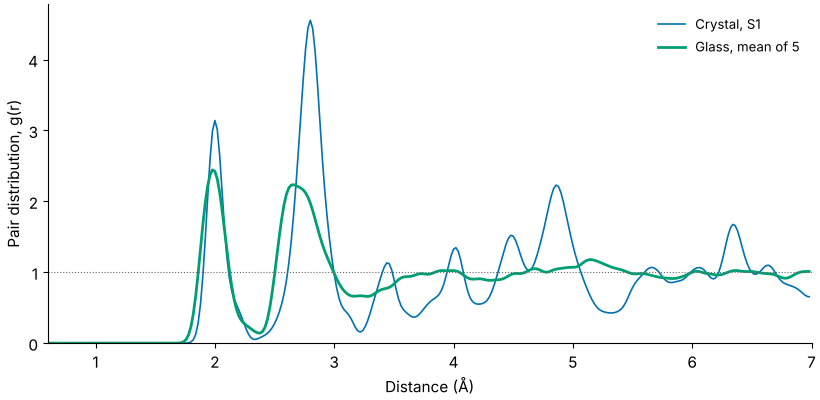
The pair distribution of all atoms in S1 and in the cooled glasses, broadened by 0.05 Å.

Each close polymorph's matches follow. Planes are indexed in the conventional cell on the first line, and a positive strain stretches the film.

```
S57: P1, a b c 7.062 11.222 12.117, angles 72.3 80.2 72.8, from DFT
substrate  face        film plane  cells, film:substrate  area (Å²)  film's strains (%)
Al2O3      (0 1 -1 2)  (0 1 1)                       1:4       97.2  +1.58 -1.33
TiO2       (1 1 0)     (0 1 1)                       1:5       95.6  +1.12 -2.49
MgF2       (1 1 0)     (0 1 1)                       1:5       98.4  +2.77 -1.23
substrates that match: 3 of 29
```

```
S73: P1, a b c 9.018 9.218 11.267, angles 76.7 79.1 77.2, from DFT
substrate  face        film plane  cells, film:substrate  area (Å²)  film's strains (%)
MgF2       (1 1 0)     (0 1 1)                       1:6      118.1  +1.63 +0.61
TiO2       (1 1 0)     (0 1 1)                       1:6      114.8  +1.23 -1.87
MgO        (1 1 0)     (0 1 1)                       1:9      111.5  -1.30 -2.18
substrates that match: 3 of 29
```

```
S103: P1, a b c 7.066 11.194 12.130, angles 70.6 80.1 72.3, from DFT
substrate  face        film plane  cells, film:substrate  area (Å²)  film's strains (%)
InP        (1 1 1)     (0 0 1)                       1:5       75.0  +2.13 -2.53
TiO2       (1 1 0)     (0 1 1)                       1:5       95.6  +1.63 -0.90
substrates that match: 2 of 29
```

```
F2: P1, a b c 8.100 9.833 12.667, angles 81.0 81.4 65.7, from DFT, at this ordering's positions with shared sites taken as one
substrates that match: 0 of 29
```

```
F1: P1, a b c 8.012 8.070 14.861, angles 85.8 74.5 89.1, from DFT, at this ordering's positions with shared sites taken as one
substrate  face        film plane  cells, film:substrate  area (Å²)  film's strains (%)
MgAl2O4    (0 0 1)     (0 0 1)                       1:2       65.0  +1.18 -0.58
Ge         (0 0 1)     (0 0 1)                       1:4       63.9  +0.33 -1.42
GaAs       (0 0 1)     (0 0 1)                       1:4       63.8  +0.24 -1.50
KTaO3      (0 0 1)     (0 0 1)                       1:4       63.4  -0.08 -1.82
LiF        (0 0 1)     (0 0 1)                       1:8       63.3  -0.20 -1.94
substrates that match: 5 of 29
```

```
F3: P1, a b c 8.033 8.097 14.873, angles 75.6 77.3 89.9, from DFT, at this ordering's positions with shared sites taken as one
substrate  face        film plane  cells, film:substrate  area (Å²)  film's strains (%)
MgAl2O4    (0 0 1)     (0 0 1)                       1:2       65.0  +0.41 -0.42
Ge         (0 0 1)     (0 0 1)                       1:4       63.9  -0.44 -1.26
GaAs       (0 0 1)     (0 0 1)                       1:4       63.8  -0.52 -1.34
KTaO3      (0 0 1)     (0 0 1)                       1:4       63.4  -0.84 -1.66
LiF        (0 0 1)     (0 0 1)                       1:8       63.3  -0.96 -1.78
substrates that match: 6 of 29
```

```
S37: P1, a b c 8.041 8.063 14.782, angles 105.4 92.1 90.8, from DFT
substrate  face        film plane  cells, film:substrate  area (Å²)  film's strains (%)
MgAl2O4    (0 0 1)     (0 0 1)                       1:2       65.0  +0.85 -0.53
Ge         (0 0 1)     (0 0 1)                       1:4       63.9  +0.00 -1.37
GaAs       (0 0 1)     (0 0 1)                       1:4       63.8  -0.08 -1.45
KTaO3      (0 0 1)     (0 0 1)                       1:4       63.4  -0.40 -1.77
LiF        (0 0 1)     (0 0 1)                       1:8       63.3  -0.53 -1.89
substrates that match: 5 of 29
```

```
S60: P1, a b c 7.960 7.999 15.232, angles 89.2 74.9 89.8, from DFT
substrate  face        film plane  cells, film:substrate  area (Å²)  film's strains (%)
GaAs       (0 0 1)     (0 0 1)                       1:4       63.8  +0.45 -0.20
KTaO3      (0 0 1)     (0 0 1)                       1:4       63.4  +0.13 -0.52
Ge         (0 0 1)     (0 0 1)                       1:4       63.9  +0.53 -0.11
LiF        (0 0 1)     (0 0 1)                       1:8       63.3  +0.01 -0.64
MgAl2O4    (0 0 1)     (0 0 1)                       1:2       65.0  +1.39 +0.74
substrates that match: 8 of 29, the first 6 shown
```

Those substrates' conventional cells, in Å, as relaxed in r²SCAN+rVV10:
```
Al2O3    R-3c      4.750 4.750 12.962
TiO2     P4_2/mnm  4.583 4.583 2.951
MgF2     P4_2/mnm  4.595 4.595 3.030
MgO      Fm-3m     4.187 4.187 4.187
InP      F-43m     5.887 5.887 5.887
MgAl2O4  Fd-3m     8.064 8.064 8.064
Ge       Fd-3m     5.654 5.654 5.654
GaAs     F-43m     5.649 5.649 5.649
KTaO3    Pm-3m     3.982 3.982 3.982
LiF      Fm-3m     3.977 3.977 3.977
```
